# Inelastic neutron scattering: Lu2Cr3I12F3, polymorph S2

The nominal charges in Lu2Cr3I12F3 are Lu +3, Cr +3, I -1 and F -1.

The phonons here are calculated in the learned interatomic potential that was used for the structure search.

A neutron that creates a phonon loses that phonon's energy, so the scattering at each momentum transfer Q maps the spectrum. For one mode of angular frequency ω and eigenvector e, the strength is |Σ b·exp(−Q·U·Q/2)·(Q·e)/√m|²·(n + 1)·ħ/(2ω). Σ runs over the primitive cell's N atoms, b is the natural element's coherent scattering length in pymatgen's table, U the atom's mean square displacement, m its mass and n the mode's occupation. The dynamical matrix is taken at Q with the atoms' positions in its phases, so e already holds the phase factor through which the atoms interfere. S(Q, E) is the sum of the strengths in an energy bin, averaged over the directions of Q, and divided by N and by the bin's width. Modes under 0.1 THz are left out.

## Polymorph S2

The phonons are the learned potential's, from a supercell of 1120 atoms. In each of 40 shells of Q, 0.25 1/Å thick, 100 vectors were drawn at random. The table gives S(Q, E) in thousandths of fm² per meV and atom, averaged over ranges of Q in 1/Å. Empty rows are skipped. Below the optical modes the scattering comes from few of the vectors, and is the least sure. Warming fills the low modes, but its thermal factor also weakens every one-phonon line, so the warm spectrum can lie under the cold one at high energies.

| Energy (meV) | 20 K, Q 0 to 2 | 20 K, Q 2 to 4 | 20 K, Q 4 to 6 | 20 K, Q 6 to 8 | 20 K, Q 8 to 10 | 300 K, Q 2 to 10 |
| --- | --- | --- | --- | --- | --- | --- |
| 0.0 to 1.5 | 2.6 | 30.1 | 47.3 | 132.3 | 138.5 | 382.5 |
| 1.5 to 2.9 | 5.9 | 58.6 | 155.6 | 262.5 | 392.4 | 691.8 |
| 2.9 to 4.4 | 7.4 | 72.9 | 173.6 | 307.3 | 483.4 | 620.8 |
| 4.4 to 5.9 | 4.3 | 43.1 | 106.1 | 198.6 | 297.4 | 294.7 |
| 5.9 to 7.4 | 4.8 | 39.9 | 97.6 | 181.2 | 279.0 | 220.9 |
| 7.4 to 8.8 | 3.3 | 29.5 | 71.7 | 135.3 | 210.4 | 146.0 |
| 8.8 to 10.3 | 1.6 | 15.1 | 39.0 | 69.6 | 107.2 | 67.9 |
| 10.3 to 11.8 | 1.7 | 16.5 | 43.1 | 85.4 | 123.7 | 71.8 |
| 11.8 to 13.3 | 2.3 | 19.0 | 51.1 | 89.5 | 133.6 | 71.5 |
| 13.3 to 14.7 | 5.1 | 39.6 | 101.9 | 175.8 | 252.4 | 122.3 |
| 14.7 to 16.2 | 2.1 | 13.0 | 34.3 | 64.6 | 98.1 | 42.7 |
| 16.2 to 17.7 | 2.0 | 10.8 | 29.0 | 51.0 | 75.7 | 31.3 |
| 17.7 to 19.2 | 3.2 | 20.3 | 46.7 | 82.0 | 117.7 | 42.9 |
| 19.2 to 20.6 | 0.3 | 2.8 | 5.8 | 11.4 | 16.9 | 6.6 |
| 20.6 to 22.1 | 0.9 | 7.5 | 16.3 | 28.7 | 41.4 | 14.2 |
| 22.1 to 23.6 | 0.9 | 6.2 | 15.1 | 26.2 | 36.2 | 11.5 |
| 23.6 to 25.0 | 0.3 | 1.3 | 3.9 | 6.2 | 6.7 | 2.5 |
| 26.5 to 28.0 | 0.9 | 4.5 | 10.8 | 20.3 | 32.0 | 11.8 |
| 28.0 to 29.5 | 1.0 | 4.9 | 11.7 | 22.5 | 32.5 | 12.4 |
| 29.5 to 30.9 | 1.0 | 4.9 | 12.6 | 24.2 | 35.9 | 13.4 |
| 30.9 to 32.4 | 0.6 | 3.0 | 7.1 | 14.3 | 19.6 | 7.1 |
| 32.4 to 33.9 | 0.0 | 0.0 | 0.1 | 0.2 | 0.4 | 0.1 |
| 38.3 to 39.8 | 0.5 | 4.4 | 10.4 | 17.9 | 22.8 | 6.3 |
| 39.8 to 41.3 | 0.7 | 4.3 | 11.2 | 18.5 | 24.2 | 6.5 |
| 41.3 to 42.7 | 0.2 | 3.0 | 8.3 | 12.3 | 17.8 | 4.7 |
| 42.7 to 44.2 | 1.2 | 9.3 | 24.3 | 40.3 | 58.3 | 15.0 |
| 44.2 to 45.7 | 0.4 | 3.4 | 8.9 | 13.6 | 21.9 | 5.6 |
| 45.7 to 47.1 | 0.3 | 1.8 | 4.5 | 7.6 | 11.7 | 2.9 |
| 47.1 to 48.6 | 0.1 | 1.1 | 2.8 | 4.7 | 8.0 | 1.8 |
| 48.6 to 50.1 | 0.2 | 1.0 | 3.2 | 5.1 | 7.5 | 1.8 |
| 50.1 to 51.6 | 0.2 | 0.9 | 2.2 | 4.8 | 6.9 | 1.6 |
| 51.6 to 53.0 | 0.2 | 0.9 | 3.0 | 5.1 | 6.0 | 1.7 |
| 53.0 to 54.5 | 1.4 | 5.5 | 15.4 | 28.9 | 39.8 | 9.2 |
| 54.5 to 56.0 | 0.6 | 2.8 | 8.5 | 12.5 | 18.4 | 4.5 |
| 56.0 to 57.5 | 0.6 | 2.9 | 7.4 | 14.3 | 18.7 | 4.5 |

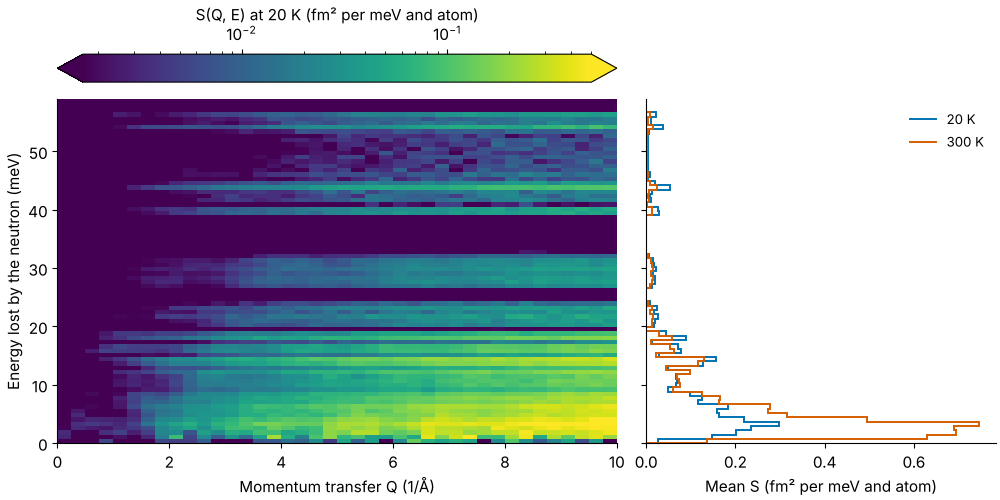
The coherent one-phonon scattering by a powder of S2 at 20 K (left, on a logarithmic scale), and its mean over Q from 2 to 10 1/Å at two temperatures (right). The speckle comes from sampling 100 vectors in each shell of Q.

These are the peaks of the mean spectrum at 20 K. A peak is a bin, 0.74 meV wide, that stands over three combined standard errors above the dip between it and any higher one. The search starts after the first bin that lies wholly above 0.1 THz, and at most the ten highest are listed.

| Energy (meV) | THz | S (fm² per meV and atom) | Standard error of S over ten batches of directions |
| --- | --- | --- | --- |
| 3.3 | 0.80 | 0.2986 | ±0.0044 |
| 6.3 | 1.51 | 0.1830 | ±0.0027 |
| 7.7 | 1.87 | 0.1248 | ±0.0013 |
| 12.2 | 2.94 | 0.0986 | ±0.0019 |
| 14.4 | 3.47 | 0.1572 | ±0.0017 |
| 15.8 | 3.83 | 0.0773 | ±0.0010 |
| 18.0 | 4.36 | 0.0889 | ±0.0016 |
| 39.4 | 9.53 | 0.0278 | ±0.0008 |
| 43.8 | 10.60 | 0.0538 | ±0.0013 |
| 54.1 | 13.09 | 0.0380 | ±0.0006 |

## Limits

The bars cover the sampling alone. Incoherent scattering, absorption, scattering by several phonons and the modes' widths are left out, as is which Q and E an instrument can reach. No separate long-range electric term is added to the phonons, so the splitting of longitudinal from transverse optical modes is missing at Γ and rough near it. The potential has no spins, and magnetic scattering is left out.
